# Isotope shifts of the vibrations: BaZn3Au5, polymorph F1

BaZn3Au5 is treated as an alloy, with no charges.

The state of this polymorph that was run is F3-1.

The modes are from r²SCAN+rVV10, in our DFT code. The log of the vibrations tells of the occupations.

Changing an isotope changes the masses and leaves the force constants alone, so the shifts show which atoms each line belongs to. The dynamical matrix was built again from the force constants that were calculated for the vibrations at Γ, with each of the elements below in turn given another mass, and modes were paired by the overlap of their eigenvectors. A star marks a pair whose squared overlap is under 0.7, where the new mass mixes neighbouring modes and the shift means little. The masses are physical constants.

| Element | Usual mass (amu) | Substituted mass (amu) |
| --- | --- | --- |
| Zn | 65.380 | 67.925 |
| Ba | 137.327 | 133.905 |

| cm⁻¹ | Symmetry | Zn's share (%), and shift with ⁶⁸Zn (cm⁻¹) | Ba's share (%), and shift with ¹³⁴Ba (cm⁻¹) |
| --- | --- | --- | --- |
| 18.3 | Au | 12, -0.04 | 12, 0.03 |
| 19.2 | Ag | 15, -0.05 | 12, 0.03 |
| 20.5 | Au | 7, -0.03 | 11, 0.03 |
| 22.4 | Ag | 8, -0.03 | 10, 0.03 |
| 24.7 | Au | 6, -0.03 | 7, 0.02 |
| 28.8 | Au | 7, -0.04 | 6, 0.02 |
| 30.4 | Ag | 3, -0.02 | 5, 0.02 |
| 31.2 | Au | 5, -0.03 | 3, 0.01 |
| 31.5 | Ag | 8, -0.05 | 3, 0.01 |
| 32.3 | Ag | 3, -0.02 | 2, 0.01 |
| 32.9 | Au | 9, -0.05 | 22, 0.08 |
| 33.2 | Au | 6, -0.04 | 8, 0.04 |
| 35.3 | Au | 5, -0.03 | 7, 0.03 |
| 35.5 | Ag | 6, -0.04 | 4, 0.02 |
| 36.2 | Ag | 8, -0.06 | 13, 0.06 |
| 36.8 | Au | 4, -0.03 | 3, 0.02 |
| 38.3 | Ag | 9, -0.06 | 4, 0.02 |
| 39.1 | Au | 9, -0.07 | 6, 0.03 |
| 40.0 | Au | 6, -0.05 | 4, 0.02 |
| 40.9 | Au | 3, -0.03 | 7, 0.04 |
| 41.0 | Ag | 8, -0.06 | 2, 0.01 |
| 42.1 | Ag | 6, -0.05 | 2, 0.01 |
| 43.2 | Ag | 10, -0.09 | 5, 0.03 |
| 44.1 | Ag | 6, -0.06 | 3, 0.02 |
| 45.0 | Au | 6, -0.05 | 10, 0.05 |
| 45.5 | Ag | 4, -0.03 | 3, 0.01 |
| 46.0 | Au | 4, -0.04 | 5, 0.03 |
| 46.2 | Ag | 5, -0.05 | 7, 0.04 |
| 46.4 | Au | 6, -0.05 | 15, 0.09 |
| 47.7 | Ag | 5, -0.05 | 2, 0.01 |
| 47.8 | Au | 4, -0.04 | 5, 0.03 |
| 48.3 | Ag | 7, -0.07 | 2, 0.01 |
| 49.4 | Au | 9, -0.08 | 4, 0.02 |
| 49.7 | Ag | 5, -0.05 | 1, 0.00 |
| 50.2 | Ag | 7, -0.07 | 1, 0.01 |
| 50.4 | Au | 7, -0.07 | 3, 0.02 |
| 51.7 | Ag | 7, -0.07 | 7, 0.04 |
| 52.1 | Ag | 11, -0.11 | 2, 0.02 |
| 53.4 | Ag | 6, -0.06 | 11, 0.07 |
| 54.0 | Au | 6, -0.06 | 2, 0.02 |
| 54.4 | Au | 14, -0.14 | 12, 0.07 |
| 55.1 | Au | 8, -0.09 | 14, 0.10 |
| 55.1 | Ag | 7, -0.08 | 3, 0.02 |
| 55.4 | Ag | 7, -0.08 | 2, 0.01 |
| 56.9 | Au | 10, -0.11 | 15, 0.10 |
| 57.8 | Ag | 12, -0.13 | 3, 0.02 |
| 58.7 | Au | 13, -0.15 | 16, 0.12 |
| 60.0 | Ag | 12, -0.14 | 6, 0.04 |
| 60.6 | Au | 6, -0.07 | 14, 0.11 |
| 62.8 | Au | 7, -0.08 | 50, 0.41 |
| 63.6 | Ag | 7, -0.09 | 14, 0.10 |
| 65.4 | Ag | 6, -0.08 | 27, 0.23 |
| 66.5 | Au | 16, -0.21 | 15, 0.13 |
| 67.3 | Ag | 15, -0.19 | 3, 0.03 |
| 71.2 | Au | 26, -0.38 | 32, 0.27 |
| 72.3 | Ag | 26, -0.38 | 5, 0.04 |
| 72.8 | Au | 20, -0.27 | 27, 0.26 |
| 74.2 | Ag | 27, -0.38 | 16, 0.14 |
| 74.6 | Au | 29, -0.44 | 19, 0.18 |
| 76.7 | Ag | 23, -0.38 | 24, 0.17 |
| 77.2 | Ag | 21, -0.34 | 12, 0.14 |
| 77.7 | Ag | 25, -0.32 | 21, 0.26 |
| 78.8 | Au | 22, -0.36 | 42, 0.38 |
| 79.6 | Au | 27, -0.41 | 26, 0.28 |
| 81.8 | Au | 29, -0.46 | 26, 0.26 |
| 82.3 | Ag | 38, -0.62 | 7, 0.07 |
| 83.0 | Ag | 29, -0.50 | 8, 0.08 |
| 83.7 | Au | 21, -0.41 | 25, 0.27 |
| 84.6 | Au | 24, -0.38 | 19, 0.19 |
| 84.7 | Ag | 56, -0.89 | 13, 0.13 |
| 84.8 | Au | 51, -0.80 | 21, 0.22 |
| 86.3 | Ag | 40, -0.63 | 18, 0.19 |
| 86.9 | Au | 22, -0.37 | 30, 0.30 |
| 87.6 | Ag | 25, -0.40 | 12, 0.13 |
| 87.6 | Au | 21, -0.34 | 41, 0.46 |
| 88.8 | Au | 31, -0.53 | 20, 0.23 |
| 89.9 | Ag | 39, -0.69 | 17, 0.19 |
| 90.0 | Au | 28, -0.48 | 18, 0.21 |
| 90.7 | Ag | 20, -0.31 | 37, 0.44 |
| 92.2 | Au | 27, -0.49 | 39, 0.41 |
| 92.6 | Au | 25, -0.41 | 24, 0.31 |
| 93.2 | Ag | 36, -0.64 | 13, 0.14 |
| 94.5 | Au | 12, -0.23 | 21, 0.25 |
| 95.0 | Ag | 22, -0.41 | 8, 0.10 |
| 95.4 | Au | 12, -0.23 | 32, 0.41 |
| 95.6 | Ag | 16, -0.30 | 21, 0.24 |
| 95.6 | Au | 14, -0.22 | 12, 0.14 |
| 98.5 | Ag | 17, -0.33 | 28, 0.22 |
| 98.6 | Au | 14, -0.26 | 43, 0.52 |
| 99.0 | Ag | 14, -0.25 | 31, 0.52 |
| 100.2 | Au | 18, -0.33 | 25, 0.30 |
| 100.8 | Ag | 26, -0.53 | 20, 0.26 |
| 102.0 | Au | 15, -0.30 | 46, 0.62 |
| 103.2 | Ag | 29, -0.58 | 27, 0.37 |
| 104.4 | Au | 18, -0.36 | 27, 0.36 |
| 107.2 | Au | 18, -0.40 | 44, 0.60 |
| 107.8 | Au | 21, -0.42 | 19, 0.27 |
| 108.6 | Ag | 36, -0.80 | 4, 0.05 |
| 110.6 | Au | 21, -0.47 | 16, 0.23 |
| 112.4 | Ag | 36, -0.86 | 5, 0.07 |
| 113.1 | Ag | 16, -0.29 | 2, 0.03 |
| 116.2 | Ag | 31, -0.72 | 24, 0.37 |
| 116.4 | Au | 18, -0.41 | 11, 0.17 |
| 119.3 | Ag | 51, -1.13 | 2, 0.02 |
| 121.0 | Au | 22, -0.54 | 21, 0.32 |
| 122.5 | Au | 20, -0.47 | 8, 0.12 |
| 123.3 | Au | 20, -0.49 | 22, 0.37 |
| 124.6 | Ag | 47, -1.17 | 10, 0.15 |
| 125.2 | Ag | 53, -1.25 | 7, 0.11 |
| 126.3 | Ag | 35, -0.87 | 7, 0.11 |
| 127.5 | Au | 32, -0.88 | 12, 0.20 |
| 128.7 | Ag | 46, -1.14 | 8, 0.13 |
| 129.2 | Au | 43, -0.96 | 13, 0.21 |
| 130.5 | Ag | 47, -1.06 | 5, 0.10 |
| 131.9 | Au | 58, -1.45 | 23, 0.34 |
| 132.5 | Ag | 54, -1.31 | 4, 0.06 |
| 133.1 | Au | 52, -1.23 | 25, 0.48 |
| 138.4 | Au | 64, -1.72 | 16, 0.28 |
| 140.0 | Ag | 65, -1.71 | 14, 0.25 |
| 140.7 | Au | 66, -1.73 | 15, 0.28 |
| 141.4 | Ag | 66, -1.74 | 8, 0.14 |
| 141.8 | Au | 33, -0.95 | 4, 0.08 |
| 144.0 | Au | 59, -1.57 | 8, 0.15 |
| 144.7 | Ag | 64, -1.73 | 1, 0.02 |
| 145.4 | Ag | 57, -1.53 | 4, 0.07 |
| 145.5 | Au | 61, -1.67 | 7, 0.14 |
| 147.4 | Au | 55, -1.46 | 4, 0.09 |
| 151.2 | Ag | 69, -1.95 | 0, 0.00 |
| 160.6 | Au | 84, -2.53 | 1, 0.02 |
| 161.2 | Ag | 80, -2.42 | 0, 0.01 |
| 162.4 | Au | 78, -2.37 | 2, 0.04 |
| 164.3 | Au | 74, -2.27 | 0, 0.01 |
| 165.4 | Ag | 71, -2.21 | 0, 0.00 |
| 167.0 | Au | 89, -2.81 | 0, 0.01 |
| 170.2 | Au | 74, -2.35 | 0, 0.00 |
| 173.7 | Au | 86, -2.82 | 1, 0.02 |
| 174.2 | Ag | 77, -2.55 | 0, 0.00 |
| 175.2 | Ag | 75, -2.46 | 0, 0.00 |
| 180.4 | Ag | 85, -2.90 | 0, 0.01 |
| 180.6 | Au | 85, -2.90 | 1, 0.02 |
| 182.7 | Ag | 79, -2.71 | 0, 0.00 |
| 184.2 | Au | 76, -2.63 | 0, 0.00 |
| 186.1 | Ag | 67, -2.30 | 0, 0.00 |
| 187.4 | Au | 80, -2.83 | 1, 0.02 |
| 188.5 | Ag | 73, -2.58 | 0, 0.00 |
| 189.1 | Ag | 82, -2.92 | 0, 0.00 |
| 189.2 | Au | 73, -2.60 | 0, 0.01 |
| 191.1 | Au | 73, -2.61 | 0, 0.01 |
| 193.9 | Au | 80, -2.91 | 0, 0.00 |
| 194.2 | Ag | 77, -2.81 | 0, 0.01 |
| 199.2 | Au | 79, -2.96 | 0, 0.01 |
| 199.7 | Ag | 77, -2.88 | 0, 0.00 |
| 205.5 | Ag | 85, -3.29 | 0, 0.01 |
| 211.1 | Au | 88, -3.51 | 0, 0.00 |
| 211.4 | Ag | 86, -3.44 | 0, 0.00 |
| 215.7 | Au | 85, -3.47 | 0, 0.00 |
| 216.3 | Ag | 86, -3.52 | 0, 0.00 |
| 219.7 | Au | 83, -3.45 | 0, 0.00 |
| 222.8 | Ag | 84, -3.53 | 0, 0.00 |

For a small change of mass, or a mode that the element dominates, and unless the mode mixes with a near one of its own symmetry, a shift is close to ω[√(1 − s(1 − m/m′)) − 1], where m and m′ are the two masses and s is the element's share of the kinetic energy. That is exact for a diatomic molecule, and for any mode to first order in the change of mass. For the mode at 223 cm⁻¹ (Ag) with ⁶⁸Zn that is 222.8 × [√(1 − 0.840 × 0.0375) − 1] = -3.53 cm⁻¹, against -3.53 from the whole matrix. The shifts are harmonic, and leave out the change of volume and the disorder of a mixture of isotopes.

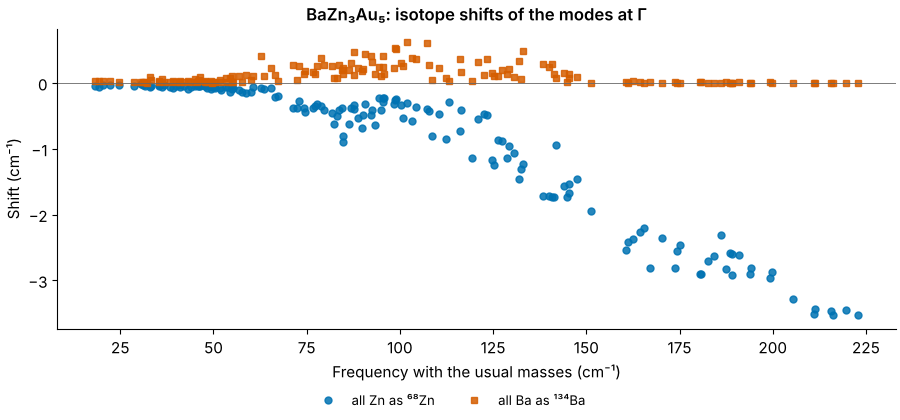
How far each real mode at Γ of polymorph F1 of BaZn3Au5 moves when all atoms of one element are given another isotope's mass.
